# Inelastic neutron scattering: Fe5Pd4O2F14, polymorph S5

The nominal charges in Fe5Pd4O2F14 are Fe +2, Pd +2, O -2 and F -1.

The phonons here are calculated in the learned interatomic potential that was used for the structure search.

A neutron that creates a phonon loses that phonon's energy, so the scattering at each momentum transfer Q maps the spectrum. For one mode of angular frequency ω and eigenvector e, the strength is |Σ b·exp(−Q·U·Q/2)·(Q·e)/√m|²·(n + 1)·ħ/(2ω). Σ runs over the primitive cell's N atoms, b is the natural element's coherent scattering length in pymatgen's table, U the atom's mean square displacement, m its mass and n the mode's occupation. The dynamical matrix is taken at Q with the atoms' positions in its phases, so e already holds the phase factor through which the atoms interfere. S(Q, E) is the sum of the strengths in an energy bin, averaged over the directions of Q, and divided by N and by the bin's width. Modes under 0.1 THz are left out.

## Polymorph S5

The phonons are the learned potential's, from a supercell of 2900 atoms. In each of 40 shells of Q, 0.25 1/Å thick, 100 vectors were drawn at random. The table gives S(Q, E) in thousandths of fm² per meV and atom, averaged over ranges of Q in 1/Å. Empty rows are skipped. Below the optical modes the scattering comes from few of the vectors, and is the least sure. Warming fills the low modes, but its thermal factor also weakens every one-phonon line, so the warm spectrum can lie under the cold one at high energies.

| Energy (meV) | 20 K, Q 0 to 2 | 20 K, Q 2 to 4 | 20 K, Q 4 to 6 | 20 K, Q 6 to 8 | 20 K, Q 8 to 10 | 300 K, Q 2 to 10 |
| --- | --- | --- | --- | --- | --- | --- |
| 0.0 to 2.1 | 0.7 | 12.6 | 59.0 | 14.2 | 30.3 | 240.4 |
| 2.1 to 4.2 | 2.1 | 6.9 | 28.7 | 66.9 | 83.1 | 219.3 |
| 4.2 to 6.4 | 1.8 | 16.8 | 45.6 | 91.6 | 119.0 | 227.2 |
| 6.4 to 8.5 | 3.9 | 34.7 | 82.2 | 199.3 | 229.9 | 347.8 |
| 8.5 to 10.6 | 3.6 | 38.8 | 102.1 | 190.3 | 250.9 | 298.2 |
| 10.6 to 12.7 | 3.2 | 38.2 | 101.3 | 179.8 | 238.1 | 237.0 |
| 12.7 to 14.8 | 3.2 | 43.8 | 107.4 | 192.9 | 268.1 | 226.1 |
| 14.8 to 16.9 | 3.1 | 36.9 | 91.8 | 174.0 | 232.2 | 175.5 |
| 16.9 to 19.1 | 2.7 | 29.5 | 74.7 | 130.1 | 179.3 | 123.4 |
| 19.1 to 21.2 | 2.6 | 27.8 | 69.1 | 130.8 | 172.7 | 110.1 |
| 21.2 to 23.3 | 2.6 | 25.7 | 61.8 | 113.4 | 154.7 | 93.0 |
| 23.3 to 25.4 | 3.0 | 27.0 | 66.2 | 127.6 | 166.8 | 95.8 |
| 25.4 to 27.5 | 3.5 | 28.0 | 68.2 | 126.2 | 173.8 | 92.9 |
| 27.5 to 29.7 | 3.5 | 22.6 | 53.8 | 103.9 | 145.7 | 73.0 |
| 29.7 to 31.8 | 2.4 | 13.5 | 31.0 | 59.7 | 87.3 | 41.3 |
| 31.8 to 33.9 | 2.0 | 12.1 | 28.0 | 53.3 | 76.6 | 36.7 |
| 33.9 to 36.0 | 2.2 | 11.6 | 28.8 | 52.9 | 77.8 | 35.0 |
| 36.0 to 38.1 | 1.2 | 8.4 | 21.2 | 40.8 | 59.1 | 27.2 |
| 38.1 to 40.2 | 0.5 | 4.6 | 12.0 | 23.0 | 32.7 | 14.9 |
| 40.2 to 42.4 | 0.7 | 5.2 | 14.8 | 27.1 | 35.8 | 17.3 |
| 42.4 to 44.5 | 1.2 | 7.6 | 19.4 | 38.2 | 55.5 | 24.8 |
| 44.5 to 46.6 | 1.1 | 6.3 | 16.1 | 30.4 | 46.1 | 20.4 |
| 46.6 to 48.7 | 0.9 | 5.9 | 15.7 | 27.0 | 48.0 | 20.0 |
| 48.7 to 50.8 | 0.4 | 3.2 | 8.4 | 15.5 | 22.2 | 10.1 |
| 50.8 to 53.0 | 0.1 | 0.8 | 2.0 | 3.0 | 5.9 | 2.4 |
| 53.0 to 55.1 | 1.1 | 8.9 | 22.6 | 40.0 | 59.6 | 25.0 |
| 55.1 to 57.2 | 1.3 | 9.1 | 25.4 | 41.8 | 65.8 | 27.2 |
| 57.2 to 59.3 | 0.8 | 5.6 | 15.4 | 23.3 | 39.6 | 15.6 |
| 59.3 to 61.4 | 1.0 | 5.9 | 16.2 | 24.4 | 41.4 | 16.2 |
| 61.4 to 63.5 | 2.1 | 9.8 | 27.3 | 43.0 | 74.4 | 29.0 |
| 63.5 to 65.7 | 2.5 | 10.2 | 29.4 | 42.6 | 78.6 | 28.6 |
| 65.7 to 67.8 | 0.2 | 0.9 | 2.6 | 4.1 | 7.2 | 2.6 |
| 72.0 to 74.1 | 0.6 | 2.1 | 6.0 | 9.7 | 16.0 | 5.9 |
| 74.1 to 76.3 | 0.8 | 2.6 | 6.3 | 10.4 | 18.5 | 6.5 |
| 76.3 to 78.4 | 1.1 | 2.8 | 7.7 | 14.6 | 23.3 | 8.3 |
| 78.4 to 80.5 | 0.9 | 4.4 | 11.5 | 19.2 | 32.3 | 12.7 |
| 80.5 to 82.6 | 0.4 | 1.6 | 4.3 | 7.7 | 13.9 | 5.1 |

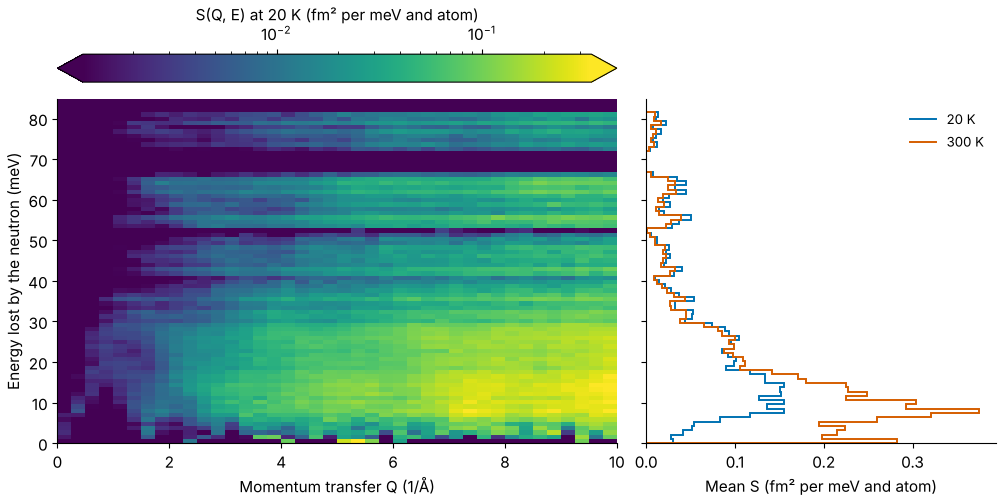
The coherent one-phonon scattering by a powder of S5 at 20 K (left, on a logarithmic scale), and its mean over Q from 2 to 10 1/Å at two temperatures (right). The speckle comes from sampling 100 vectors in each shell of Q.

These are the peaks of the mean spectrum at 20 K. A peak is a bin, 1.06 meV wide, that stands over three combined standard errors above the dip between it and any higher one. The search starts after the first bin that lies wholly above 0.1 THz, and at most the ten highest are listed.

| Energy (meV) | THz | S (fm² per meV and atom) | Standard error of S over ten batches of directions |
| --- | --- | --- | --- |
| 7.9 | 1.92 | 0.1556 | ±0.0047 |
| 10.1 | 2.43 | 0.1549 | ±0.0032 |
| 14.3 | 3.46 | 0.1558 | ±0.0026 |
| 20.7 | 4.99 | 0.1011 | ±0.0017 |
| 25.9 | 6.27 | 0.1046 | ±0.0018 |
| 32.3 | 7.81 | 0.0527 | ±0.0007 |
| 35.5 | 8.58 | 0.0536 | ±0.0009 |
| 55.6 | 13.44 | 0.0510 | ±0.0011 |
| 62.0 | 14.98 | 0.0451 | ±0.0008 |
| 64.1 | 15.49 | 0.0452 | ±0.0007 |

## Limits

The bars cover the sampling alone. Incoherent scattering, absorption, scattering by several phonons and the modes' widths are left out, as is which Q and E an instrument can reach. No separate long-range electric term is added to the phonons, so the splitting of longitudinal from transverse optical modes is missing at Γ and rough near it. The potential has no spins, and magnetic scattering is left out.
